# Growing a film: the amorphous limit and substrates: La4Pr3Mo4O24, polymorph F2

The nominal charges in La4Pr3Mo4O24 are La +3, Pr +4, Mo +6 and O -2.

Five copies of S1, of 105 atoms each, were melted in the learned potential at 3200 K, which is superheated and no melting point, and held there for 8 ps. Each liquid was relaxed as it stood, and also cooled from 2400 to 640 K at 55 K/ps and then relaxed.

To melt it, the crystal was expanded and heated in steps. The slowest element's mean square displacement in each step, as the median of the five, and then in each held liquid over its second half:
```
1200 K  0.51 Å²
1600 K  0.82 Å²
2000 K  1.61 Å²
2500 K  3.86 Å²
3200 K  6.70 Å²
in the liquids: 9.8 12.3 12.5 6.5 8.2 Å²
```

Energies in meV/atom at 0 K. Strongest Bragg peak (S1 has 0.29; above 0.5 not counted as a glass, a test that a recrystallised sample would pass here). Share of the nominal anions bonded to another one.
```
melt  quench   E - E(S1)  V/V(S1)  Bragg peak  paired anions
   1  at once      +99.9     1.07        0.14           0.08
   2  at once     +121.5     1.11        0.12           0.06
   3  at once     +147.9     1.10        0.14           0.11
   4  at once     +115.0     1.09        0.16           0.06
   5  at once     +128.5     1.14        0.10           0.08
   1  cooled       +64.6     1.08        0.17           0.06  not fully relaxed
   2  cooled       +94.2     1.15        0.12           0.06
   3  cooled       +65.9     1.06        0.13           0.08
   4  cooled       +77.1     1.15        0.14           0.06
   5  cooled       +70.9     1.07        0.13           0.08
at once: 5 glasses, lowest +99.9, mean +122.6, standard deviation 17.7
cooled: 5 glasses, lowest +64.6, mean +74.5, standard deviation 12.0
```

The samples are small and were cooled in picoseconds, so a real amorphous film would lie lower, and the limit is an upper bound. The standard deviation is between melts, and leaves out the error of the potential. Only lattices were compared, with nothing calculated of the interface or of reactions at it. Matches in large cells often arise by chance. The potential's own check rates its energies of these glasses as unusually uncertain.

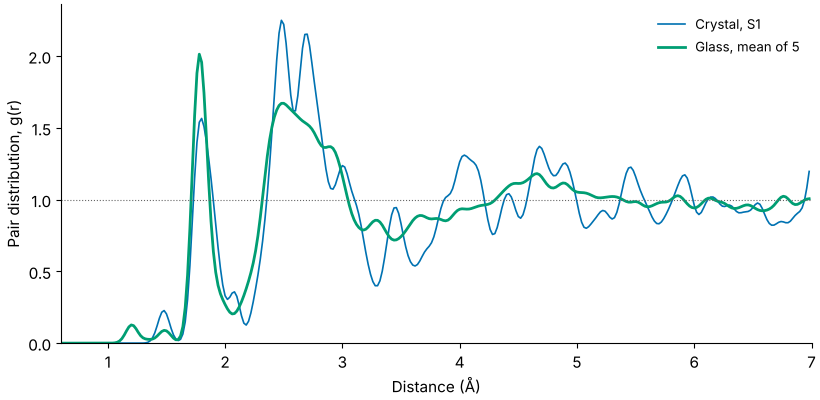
The pair distribution of all atoms in S1 and in the cooled glasses, broadened by 0.05 Å.

Each close polymorph's matches follow. Planes are indexed in the conventional cell on the first line, and a positive strain stretches the film.

```
F2: P1, a b c 5.377 8.673 10.531, angles 101.8 103.9 90.4, from DFT, at this ordering's positions with shared sites taken as one
substrate  face        film plane  cells, film:substrate  area (Å²)  film's strains (%)
MgO        (1 1 1)     (0 1 0)                      2:14      106.3  -0.72 -2.65
substrates that match: 1 of 29
```

```
F1: P1, a b c 7.015 7.204 9.944, angles 107.3 92.0 90.8, from DFT, at this ordering's positions with shared sites taken as one
substrate  face        film plane  cells, film:substrate  area (Å²)  film's strains (%)
MgO        (1 1 0)     (1 0 1)                       1:7       86.8  +2.07 -1.93
Pt         (1 1 1)     (1 0 1)                      1:13       86.9  +2.38 -2.09
LiF        (0 0 1)     (0 0 1)                      2:13      102.8  +2.40 -0.65
substrates that match: 3 of 29
```

```
S126: P1, a b c 5.611 8.968 10.466, angles 105.8 104.5 91.3, from DFT
substrate  face        film plane  cells, film:substrate  area (Å²)  film's strains (%)
ZnO        (0 0 0 1)   (0 1 -1)                      1:7       63.3  -0.27 -1.15
LiF        (0 0 1)     (0 1 -1)                      1:8       63.3  +0.24 -1.66
Au         (1 1 1)     (1 0 -1)                     1:12       87.5  -0.88 -2.94
MgO        (1 1 1)     (1 0 -1)                     1:12       91.1  +1.14 -0.96
Ge         (1 1 0)     (0 1 0)                       2:5      113.0  +1.14 -1.74
GaAs       (1 1 0)     (0 1 0)                       2:5      112.8  +1.06 -1.82
substrates that match: 10 of 29, the first 6 shown
```

```
F3: P1, a b c 5.692 9.058 10.396, angles 111.1 104.5 91.0, from DFT, at this ordering's positions with shared sites taken as one
substrate  face        film plane  cells, film:substrate  area (Å²)  film's strains (%)
Au         (1 1 1)     (0 1 0)                       1:8       58.3  +2.53 -0.71
Ge         (1 1 0)     (0 1 0)                       2:5      113.0  +0.54 -1.87
GaAs       (1 1 0)     (0 1 0)                       2:5      112.8  +0.45 -1.95
KTaO3      (1 1 0)     (0 1 0)                       2:5      112.1  +0.13 -2.27
MgAl2O4    (1 1 1)     (0 1 0)                       2:4      112.6  +0.76 -2.42
SiC        (0 0 0 1)   (0 1 0)                      2:14      114.6  +2.71 -2.64
substrates that match: 8 of 29, the first 6 shown
```

```
S111: P1, a b c 6.989 7.265 10.063, angles 70.8 87.6 89.8, from DFT
substrate  face        film plane  cells, film:substrate  area (Å²)  film's strains (%)
Pt         (1 1 1)     (0 0 1)                      2:15      100.2  -0.51 -0.78
LiF        (0 0 1)     (0 0 1)                      2:13      102.8  +2.59 -1.32
substrates that match: 2 of 29
```

```
S79: P1, a b c 6.946 7.261 10.188, angles 108.8 92.0 90.1, from DFT
substrate  face        film plane  cells, film:substrate  area (Å²)  film's strains (%)
Pt         (1 1 1)     (0 0 1)                      2:15      100.2  +0.00 -0.61
substrates that match: 1 of 29
```

```
S136: P1, a b c 6.794 7.274 10.183, angles 105.0 98.6 90.3, from DFT
substrate  face        film plane  cells, film:substrate  area (Å²)  film's strains (%)
Pt         (1 1 1)     (1 0 -1)                     1:12       80.2  +2.89 -2.98
substrates that match: 1 of 29
```

```
S60: P1, a b c 5.605 8.546 11.191, angles 72.7 76.8 85.9, from DFT
substrate  face        film plane  cells, film:substrate  area (Å²)  film's strains (%)
Pt         (1 1 1)     (0 0 1)                      2:14       93.6  -0.53 -1.56
ZnO        (0 0 0 1)   (1 0 0)                      1:10       90.4  +1.18 -2.17
SrTiO3     (0 0 1)     (1 0 0)                       1:6       91.1  +2.01 -2.19
NaCl       (0 0 1)     (1 0 0)                       1:6       92.4  +2.75 -1.48
LiF        (0 0 1)     (1 0 1)                      1:12       94.9  +2.96 -1.31
substrates that match: 5 of 29
```

Those substrates' conventional cells, in Å, as relaxed in r²SCAN+rVV10:
```
MgO      Fm-3m     4.187 4.187 4.187
Pt       Fm-3m     3.929 3.929 3.929
LiF      Fm-3m     3.977 3.977 3.977
ZnO      P6_3mc    3.231 3.231 5.201
Au       Fm-3m     4.103 4.103 4.103
Ge       Fd-3m     5.654 5.654 5.654
GaAs     F-43m     5.649 5.649 5.649
KTaO3    Pm-3m     3.982 3.982 3.982
MgAl2O4  Fd-3m     8.064 8.064 8.064
SiC      P6_3mc    3.074 3.074 10.063
SrTiO3   Pm-3m     3.897 3.897 3.897
NaCl     Fm-3m     5.551 5.551 5.551
```
